# Absorption with the atoms in motion: K16CaPb11Br32O4, polymorph F1

The nominal charges in K16CaPb11Br32O4 are K +1, Ca +2, Pb +2, Br -1 and O -2.

## Absorption with the atoms in motion, of K16CaPb11Br32O4 in polymorph F1

Structure: F1-1 (P1), 64 atoms, which stands for 77% of the polymorph's weight at 300 K; these results are for that ordering alone

Displacing a supercell's atoms lets light drive transitions that the static crystal forbids, by momentum or by symmetry, and it shifts and smears the allowed ones. So the independent-particle spectrum of the main supercell of 64 atoms, from the calculation of the gap against temperature, is compared at rest and as displaced for 300 K. Each is VASP's, in r²SCAN+rVV10 at the held density, on a 3×3×2 mesh of 9 distinct wave vectors, with Gaussians of 0.1 eV. It is used up to 6.69 eV, within which the empty bands cover every transition. The density comes from one wave vector and the mesh need not have the crystal's symmetry, so directions that should be alike can differ a little.

### At rest

The least gap on the mesh is 3.6856 eV. VASP printed these diagonal components:

```
  frequency dependent IMAGINARY DIELECTRIC FUNCTION (independent particle, no local field effects) density-density
     E(ev)      X         Y         Z
    3.000000    0.000000    0.000000    0.000000
    3.100000    0.000000    0.000000    0.000000
    3.200000    0.000000    0.000000    0.000000
    3.300000    0.000000    0.000000    0.000000
    3.400000    0.000003    0.000002    0.000006
    3.500000    0.000599    0.000561    0.001379
    3.600000    0.023396    0.020960    0.055568
    3.700000    0.189888    0.156696    0.462854
    3.800000    0.437390    0.308129    1.044763
    3.900000    0.640851    0.397853    1.381677
    4.000000    1.166604    0.703912    1.850097
    4.100000    1.806380    1.012516    2.311459
    4.200000    1.953446    1.229354    2.568176
    4.300000    1.960333    1.649607    2.584068
    4.400000    2.235471    2.247930    2.861409
    4.500000    2.675898    2.813102    3.191749
    4.600000    3.218176    3.657583    3.298307
    4.700000    3.858943    4.647839    3.796201
    4.800000    4.347384    5.164750    4.379305
    4.900000    4.468051    5.541572    4.731553
    5.000000    4.923314    5.676283    5.107042
    5.100000    5.685878    5.867888    5.502356
    5.200000    6.162321    6.018381    5.564530
    5.300000    6.211851    5.735036    5.368582
    5.400000    5.763961    5.306742    5.158929
    5.500000    5.498135    5.183528    4.890401
    5.600000    5.295479    4.977528    4.304556
    5.700000    5.139700    4.534811    4.002812
    5.800000    4.879669    4.122631    3.657528
    5.900000    4.606940    3.804320    3.412936
    6.000000    4.329159    3.552995    3.286683
    6.100000    4.173665    3.421939    3.157259
    6.200000    3.893361    3.259459    3.065186
    6.300000    3.596623    3.100523    3.090146
    6.400000    3.257582    2.917492    3.018088
    6.500000    2.913140    2.749110    2.868541
    6.600000    2.824033    2.670955    2.692679
```

### At 300 K, pattern 1, forward

The least gap on the mesh is 3.4581 eV. VASP printed these diagonal components:

```
  frequency dependent IMAGINARY DIELECTRIC FUNCTION (independent particle, no local field effects) density-density
     E(ev)      X         Y         Z
    3.000000    0.000000    0.000000    0.000000
    3.100000    0.000000    0.000000    0.000000
    3.200000    0.000014    0.000010    0.000045
    3.300000    0.001470    0.001109    0.004371
    3.400000    0.026282    0.018552    0.065941
    3.500000    0.100212    0.061674    0.196062
    3.600000    0.166820    0.093641    0.294992
    3.700000    0.352287    0.215818    0.585931
    3.800000    0.723921    0.466468    0.983272
    3.900000    1.316678    0.791963    1.797805
    4.000000    1.716778    1.048089    2.387823
    4.100000    1.969107    1.192003    2.524108
    4.200000    2.337768    1.561406    2.632423
    4.300000    2.432863    2.229014    2.869724
    4.400000    2.432543    2.835667    2.893028
    4.500000    2.588673    3.373381    3.224795
    4.600000    2.958973    3.942470    3.708345
    4.700000    3.489261    4.498340    4.203700
    4.800000    3.860984    5.099060    4.494705
    4.900000    4.066638    5.548330    4.690189
    5.000000    4.680800    5.777412    5.003143
    5.100000    5.540635    5.541991    4.980628
    5.200000    5.741375    5.036294    5.050307
    5.300000    5.755568    4.531695    4.922828
    5.400000    5.741218    4.429452    4.798572
    5.500000    5.476366    4.593366    4.678190
    5.600000    5.189994    4.544554    4.202261
    5.700000    4.882558    4.382981    3.779723
    5.800000    4.566673    4.165648    3.657999
    5.900000    4.317369    4.061634    3.613409
    6.000000    4.178086    3.841197    3.495744
    6.100000    4.041083    3.434179    3.287323
    6.200000    3.808399    3.123935    3.206016
    6.300000    3.541012    2.883174    3.142291
    6.400000    3.297450    2.795295    2.971423
    6.500000    3.117304    2.844722    2.884520
    6.600000    3.020815    2.903736    2.787348
```

### At 300 K, pattern 1, reversed

The least gap on the mesh is 3.4177 eV. VASP printed these diagonal components:

```
  frequency dependent IMAGINARY DIELECTRIC FUNCTION (independent particle, no local field effects) density-density
     E(ev)      X         Y         Z
    3.000000    0.000000    0.000000    0.000000
    3.100000    0.000001    0.000000    0.000001
    3.200000    0.000158    0.000116    0.000309
    3.300000    0.006163    0.005436    0.011943
    3.400000    0.044357    0.050049    0.082668
    3.500000    0.103555    0.125271    0.185830
    3.600000    0.250334    0.238470    0.471862
    3.700000    0.485238    0.421090    0.962982
    3.800000    0.885611    0.596082    1.408572
    3.900000    1.123490    0.987575    1.901126
    4.000000    1.177039    1.273000    2.214743
    4.100000    1.527054    1.542028    2.275814
    4.200000    2.039228    1.973194    2.793884
    4.300000    2.610098    2.299952    3.167970
    4.400000    2.877932    2.795588    3.236048
    4.500000    3.179452    3.373046    3.462553
    4.600000    3.711513    3.893481    3.852590
    4.700000    4.201894    4.503560    4.106200
    4.800000    4.391104    5.063780    4.201085
    4.900000    4.715062    5.384817    4.232744
    5.000000    5.245039    5.502776    4.579923
    5.100000    5.564648    5.324808    5.092286
    5.200000    5.845272    5.136467    5.162810
    5.300000    5.942990    5.093098    4.785157
    5.400000    5.664942    4.883610    4.579733
    5.500000    5.331256    4.491034    4.166445
    5.600000    4.866871    4.260562    3.750616
    5.700000    4.425635    4.170051    3.596052
    5.800000    4.246361    3.986068    3.416371
    5.900000    3.986476    3.674935    3.271014
    6.000000    3.722532    3.477321    3.205515
    6.100000    3.534312    3.335257    3.081490
    6.200000    3.383464    3.224969    3.040090
    6.300000    3.295585    3.053603    3.061820
    6.400000    3.118870    2.856675    2.959305
    6.500000    2.893690    2.713682    2.877830
    6.600000    2.707473    2.651335    2.854084
```

### At 300 K, pattern 2, forward

The least gap on the mesh is 3.4725 eV. VASP printed these diagonal components:

```
  frequency dependent IMAGINARY DIELECTRIC FUNCTION (independent particle, no local field effects) density-density
     E(ev)      X         Y         Z
    3.000000    0.000000    0.000000    0.000000
    3.100000    0.000000    0.000000    0.000000
    3.200000    0.000006    0.000003    0.000022
    3.300000    0.000812    0.000567    0.002824
    3.400000    0.018319    0.016953    0.060556
    3.500000    0.098451    0.102153    0.279375
    3.600000    0.230617    0.195013    0.539609
    3.700000    0.558898    0.333292    1.022512
    3.800000    1.227429    0.629245    1.445567
    3.900000    1.498405    0.977773    1.530273
    4.000000    1.492063    1.269862    1.761857
    4.100000    1.862171    1.472239    2.348562
    4.200000    1.994268    1.778658    2.629752
    4.300000    2.283070    2.278887    2.908099
    4.400000    2.807952    2.797513    3.462137
    4.500000    3.285018    3.363215    3.849440
    4.600000    4.071667    3.748228    4.168065
    4.700000    4.817192    4.057556    4.455401
    4.800000    4.921371    4.434584    4.494365
    4.900000    5.028995    4.821981    4.551947
    5.000000    5.235065    5.267597    4.698044
    5.100000    5.148881    5.469361    4.799122
    5.200000    4.965992    5.503742    4.635522
    5.300000    4.834981    5.550066    4.544889
    5.400000    4.776620    5.327811    4.455492
    5.500000    4.687509    4.864765    4.289151
    5.600000    4.647131    4.483553    4.189629
    5.700000    4.544467    4.313244    3.993028
    5.800000    4.291665    4.050175    3.722970
    5.900000    4.019315    3.790993    3.427981
    6.000000    3.981207    3.593958    3.265275
    6.100000    3.684335    3.411584    3.244402
    6.200000    3.360226    3.256120    3.245376
    6.300000    3.216771    3.197696    3.163471
    6.400000    3.116766    3.027777    2.996753
    6.500000    3.057798    2.886748    2.845817
    6.600000    2.984498    2.781931    2.787143
```

### At 300 K, pattern 2, reversed

The least gap on the mesh is 3.2610 eV. VASP printed these diagonal components:

```
  frequency dependent IMAGINARY DIELECTRIC FUNCTION (independent particle, no local field effects) density-density
     E(ev)      X         Y         Z
    3.000000    0.000055    0.000022    0.000065
    3.100000    0.006783    0.002631    0.008045
    3.200000    0.148253    0.054780    0.177557
    3.300000    0.639950    0.230468    0.772048
    3.400000    0.579849    0.230744    0.791942
    3.500000    0.261516    0.153053    0.700687
    3.600000    0.492621    0.182758    1.137450
    3.700000    0.700009    0.257605    1.293632
    3.800000    0.902394    0.441556    1.350651
    3.900000    1.096490    0.639623    1.623549
    4.000000    1.123633    0.847509    2.107371
    4.100000    1.365060    1.344709    2.315864
    4.200000    1.725276    1.971125    2.644953
    4.300000    1.916575    2.357249    2.991528
    4.400000    2.213633    2.857270    3.218653
    4.500000    2.762324    3.331192    3.617087
    4.600000    3.289734    3.801108    3.576172
    4.700000    3.813501    4.648692    3.522404
    4.800000    4.321716    5.338452    3.807389
    4.900000    4.446397    5.380631    4.211472
    5.000000    4.714962    5.543727    4.520447
    5.100000    4.924745    5.668500    4.698782
    5.200000    5.167584    5.739203    4.841480
    5.300000    5.441523    5.445814    4.866658
    5.400000    5.571024    5.227550    4.795642
    5.500000    5.624013    5.045823    4.637782
    5.600000    5.515083    4.827523    4.359540
    5.700000    5.225963    4.344415    3.984034
    5.800000    4.950751    3.851867    3.548589
    5.900000    4.537831    3.595764    3.326300
    6.000000    4.143252    3.447312    3.200538
    6.100000    3.826085    3.347134    3.123233
    6.200000    3.658315    3.174889    2.995423
    6.300000    3.538036    3.044259    2.820734
    6.400000    3.417384    2.909917    2.786744
    6.500000    3.302787    2.695275    2.631023
    6.600000    3.126358    2.646509    2.495305
```

### The onset and the weight

VASP's data file has the same curves more finely. Averaged over the three directions, over steps of 0.02 eV, and over each pair of arrangements, they are:

```
E (eV), at rest, pattern 1, pattern 2
3.02 0.0000 0.0000 0.0001
3.04 0.0000 0.0000 0.0002
3.06 0.0000 0.0000 0.0006
3.08 0.0000 0.0000 0.0013
3.10 0.0000 0.0000 0.0030
3.12 0.0000 0.0000 0.0063
3.14 0.0000 0.0000 0.0125
3.16 0.0000 0.0000 0.0229
3.18 0.0000 0.0000 0.0396
3.20 0.0000 0.0001 0.0640
3.22 0.0000 0.0003 0.0970
3.24 0.0000 0.0007 0.1382
3.26 0.0000 0.0014 0.1846
3.28 0.0000 0.0028 0.2318
3.30 0.0000 0.0052 0.2737
3.32 0.0000 0.0091 0.3044
3.34 0.0000 0.0151 0.3197
3.36 0.0000 0.0235 0.3189
3.38 0.0000 0.0346 0.3047
3.40 0.0000 0.0481 0.2830
3.42 0.0000 0.0634 0.2610
3.44 0.0000 0.0797 0.2451
3.46 0.0001 0.0963 0.2398
3.48 0.0003 0.1126 0.2471
3.50 0.0009 0.1288 0.2665
3.52 0.0021 0.1460 0.2960
3.54 0.0047 0.1655 0.3329
3.56 0.0096 0.1890 0.3744
3.58 0.0186 0.2180 0.4183
3.60 0.0339 0.2531 0.4630
3.62 0.0577 0.2944 0.5077
3.64 0.0926 0.3413 0.5524
3.66 0.1401 0.3926 0.5978
3.68 0.2000 0.4471 0.6448
3.70 0.2702 0.5040 0.6946
3.72 0.3461 0.5632 0.7483
3.74 0.4217 0.6254 0.8065
3.76 0.4909 0.6920 0.8690
3.78 0.5494 0.7646 0.9342
3.80 0.5962 0.8445 0.9992
3.82 0.6340 0.9321 1.0605
3.84 0.6684 1.0264 1.1147
3.86 0.7058 1.1250 1.1598
3.88 0.7512 1.2241 1.1965
3.90 0.8075 1.3193 1.2276
3.92 0.8752 1.4063 1.2576
3.94 0.9535 1.4819 1.2909
3.96 1.0413 1.5447 1.3307
3.98 1.1375 1.5951 1.3785
4.00 1.2404 1.6359 1.4342
4.02 1.3467 1.6710 1.4965
4.04 1.4516 1.7051 1.5642
4.06 1.5497 1.7424 1.6357
4.08 1.6364 1.7863 1.7098
4.10 1.7093 1.8390 1.7847
4.12 1.7686 1.9011 1.8588
4.14 1.8164 1.9724 1.9304
4.16 1.8556 2.0513 1.9984
4.18 1.8885 2.1358 2.0626
4.20 1.9168 2.2229 2.1239
4.22 1.9420 2.3094 2.1843
4.24 1.9661 2.3922 2.2460
4.26 1.9923 2.4690 2.3111
4.28 2.0241 2.5388 2.3809
4.30 2.0655 2.6012 2.4562
4.32 2.1191 2.6569 2.5367
4.34 2.1860 2.7069 2.6215
4.36 2.2653 2.7533 2.7096
4.38 2.3542 2.7983 2.8003
4.40 2.4483 2.8455 2.8930
4.42 2.5435 2.8983 2.9875
4.44 2.6364 2.9597 3.0834
4.46 2.7251 3.0312 3.1797
4.48 2.8102 3.1122 3.2751
4.50 2.8937 3.2006 3.3678
4.52 2.9787 3.2937 3.4561
4.54 3.0686 3.3889 3.5397
4.56 3.1662 3.4848 3.6193
4.58 3.2736 3.5811 3.6972
4.60 3.3921 3.6780 3.7761
4.62 3.5214 3.7759 3.8582
4.64 3.6604 3.8749 3.9448
4.66 3.8062 3.9743 4.0354
4.68 3.9546 4.0723 4.1278
4.70 4.1004 4.1668 4.2188
4.72 4.2378 4.2552 4.3048
4.74 4.3615 4.3352 4.3826
4.76 4.4681 4.4055 4.4500
4.78 4.5567 4.4659 4.5063
4.80 4.6298 4.5181 4.5525
4.82 4.6916 4.5650 4.5912
4.84 4.7474 4.6104 4.6260
4.86 4.8016 4.6584 4.6605
4.88 4.8568 4.7122 4.6981
4.90 4.9139 4.7734 4.7406
4.92 4.9725 4.8419 4.7883
4.94 5.0328 4.9154 4.8403
4.96 5.0955 4.9906 4.8943
4.98 5.1625 5.0636 4.9474
5.00 5.2361 5.1310 4.9962
5.02 5.3178 5.1905 5.0379
5.04 5.4074 5.2411 5.0706
5.06 5.5018 5.2827 5.0939
5.08 5.5962 5.3157 5.1089
5.10 5.6847 5.3403 5.1180
5.12 5.7618 5.3563 5.1241
5.14 5.8241 5.3632 5.1293
5.16 5.8699 5.3605 5.1344
5.18 5.8996 5.3486 5.1391
5.20 5.9142 5.3283 5.1421
5.22 5.9147 5.3016 5.1422
5.24 5.9011 5.2706 5.1389
5.26 5.8727 5.2375 5.1326
5.28 5.8291 5.2042 5.1240
5.30 5.7711 5.1720 5.1139
5.32 5.7012 5.1413 5.1022
5.34 5.6243 5.1118 5.0884
5.36 5.5465 5.0820 5.0714
5.38 5.4739 5.0505 5.0506
5.40 5.4106 5.0160 5.0254
5.42 5.3580 4.9780 4.9964
5.44 5.3143 4.9365 4.9642
5.46 5.2752 4.8913 4.9298
5.48 5.2354 4.8424 4.8942
5.50 5.1901 4.7892 4.8582
5.52 5.1365 4.7312 4.8221
5.54 5.0739 4.6686 4.7860
5.56 5.0044 4.6027 4.7493
5.58 4.9316 4.5354 4.7111
5.60 4.8595 4.4694 4.6702
5.62 4.7915 4.4068 4.6255
5.64 4.7293 4.3491 4.5763
5.66 4.6717 4.2969 4.5221
5.68 4.6161 4.2497 4.4634
5.70 4.5588 4.2063 4.4007
5.72 4.4972 4.1654 4.3352
5.74 4.4306 4.1255 4.2682
5.76 4.3603 4.0860 4.2009
5.78 4.2891 4.0463 4.1344
5.80 4.2202 4.0066 4.0695
5.82 4.1558 3.9673 4.0064
5.84 4.0967 3.9290 3.9456
5.86 4.0422 3.8920 3.8876
5.88 3.9910 3.8560 3.8332
5.90 3.9414 3.8208 3.7834
5.92 3.8928 3.7863 3.7387
5.94 3.8454 3.7523 3.6994
5.96 3.8005 3.7190 3.6650
5.98 3.7594 3.6863 3.6342
6.00 3.7233 3.6533 3.6052
6.02 3.6920 3.6188 3.5761
6.04 3.6645 3.5812 3.5451
6.06 3.6387 3.5402 3.5117
6.08 3.6125 3.4965 3.4761
6.10 3.5841 3.4525 3.4395
6.12 3.5523 3.4111 3.4034
6.14 3.5173 3.3749 3.3691
6.16 3.4800 3.3447 3.3374
6.18 3.4424 3.3198 3.3084
6.20 3.4062 3.2978 3.2818
6.22 3.3730 3.2760 3.2571
6.24 3.3433 3.2523 3.2335
6.26 3.3162 3.2253 3.2103
6.28 3.2900 3.1953 3.1871
6.30 3.2622 3.1628 3.1635
6.32 3.2309 3.1292 3.1396
6.34 3.1949 3.0953 3.1155
6.36 3.1543 3.0621 3.0915
6.38 3.1103 3.0301 3.0673
6.40 3.0644 3.0000 3.0425
6.42 3.0178 2.9721 3.0165
6.44 2.9716 2.9469 2.9890
6.46 2.9265 2.9247 2.9602
6.48 2.8835 2.9054 2.9313
6.50 2.8439 2.8888 2.9034
6.52 2.8092 2.8743 2.8779
6.54 2.7804 2.8611 2.8554
6.56 2.7581 2.8484 2.8361
6.58 2.7415 2.8351 2.8192
6.60 2.7294 2.8207 2.8036
6.62 2.7200 2.8046 2.7881
6.64 2.7118 2.7871 2.7721
6.66 2.7038 2.7687 2.7553
```

Each is summed from zero, a row standing for 0.01 eV on either side, and the table gives the photon energy by which the area reaches each value. Areas are used since the mesh leaves spikes in the curve itself.

| Area under ε₂ from zero (eV) | Reached at rest by (eV) | At 300 K, pattern 1 (eV) | At 300 K, pattern 2 (eV) | Shift (meV) |
| --- | --- | --- | --- | --- |
| 0.01 | 3.684 | 3.491 | 3.262 | −308 ± 115 |
| 0.03 | 3.745 | 3.603 | 3.337 | −275 ± 133 |
| 0.1 | 3.863 | 3.757 | 3.576 | −196 ± 91 |
| 0.3 | 4.052 | 3.942 | 3.845 | −158 ± 48 |
| 1 | 4.407 | 4.297 | 4.266 | −126 ± 15 |
| 3 | 4.930 | 4.854 | 4.831 | −87 ± 11 |

The area in each window, in eV, shows how the motion changes the absorption there.

| Window (eV) | At rest | At 300 K |
| --- | --- | --- |
| 3.0 to 3.5 | 0.0000 | 0.0429 ± 0.0318 |
| 3.5 to 4.0 | 0.2286 | 0.4008 ± 0.0213 |
| 4.0 to 4.5 | 1.0217 | 1.1775 ± 0.0129 |
| 4.5 to 5.0 | 2.1103 | 2.1401 ± 0.0087 |
| 5.0 to 5.5 | 2.8044 | 2.5612 ± 0.0252 |
| 5.5 to 6.0 | 2.2031 | 2.0934 ± 0.0218 |
| 6.0 to 6.5 | 1.6603 | 1.6179 ± 0.0002 |

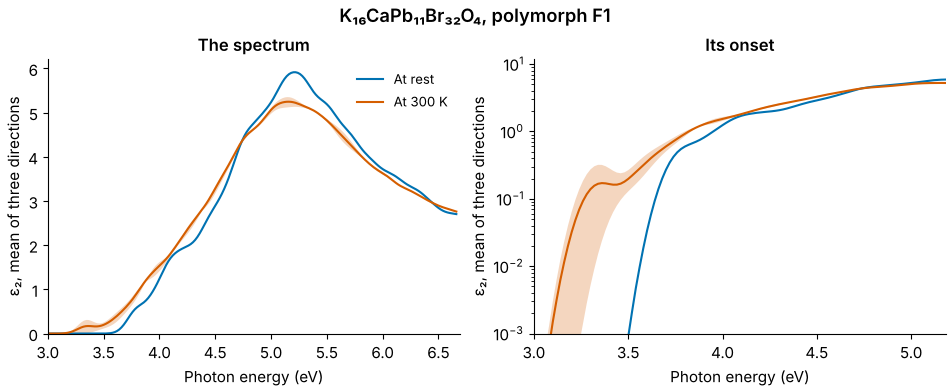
The imaginary part of the permittivity in a supercell of 64 atoms, at rest and displaced as at 300 K, on a linear and a logarithmic scale. The shading spans the two pairs of arrangements. Both curves have the same Gaussian smearing of 0.1 eV.

### Limits

The mesh's least gap at rest is 3.69 eV, against 3.69 eV at the wave vectors where the gap's shift is followed. A mesh this coarse can leave false peaks in either curve, and no finer one was tried.

The smallest areas can follow the smearing's tail and each arrangement's outermost levels, whose least gaps on the mesh are 3.46, 3.42, 3.47 and 3.26 eV. Those depend on the supercell's size, so these shifts aren't the gap's.

Electrons and holes don't interact, the gap is that of r²SCAN+rVV10, and spin–orbit coupling, thermal expansion and polar waves longer than the supercell are left out.

The bars are half the difference between two pairs of arrangements, and at least one in the last digit. They cover sampling alone, and two pairs can agree by chance.

The displacements are those of PET-MAD's harmonic phonons, and DFT's restoring work on them is 1.18 times the harmonic one.

### Wall time and hardware

VASP, r²SCAN+rVV10, self-consistent density and optical spectrum of a supercell of 64 atoms: 28 min of wall time in one run, on 60 virtual x86-64 CPUs of shared hosts, with one rank on each or on every other one
VASP, r²SCAN+rVV10, self-consistent density and optical spectrum of a supercell of 64 atoms: a median of 41.5 min of wall time each (32 to 49 over 4 runs, to the nearest minute), on 16 virtual x86-64 CPUs of shared hosts
